# Isotope shifts of the vibrations: Tb2H5Cl, polymorph S1

The nominal charges in Tb2H5Cl are Tb +3, H -1 and Cl -1.

The modes are from r²SCAN+rVV10, in our DFT code. The log of the vibrations tells of the 4f electrons.

Changing an isotope changes the masses and leaves the force constants alone, so the shifts show which atoms each line belongs to. The dynamical matrix was built again from the force constants that were calculated for the vibrations at Γ, with each of the elements below in turn given another mass, and modes were paired by the overlap of their eigenvectors. A star marks a pair whose squared overlap is under 0.7, where the new mass mixes neighbouring modes and the shift means little. The masses are physical constants.

| Element | Usual mass (amu) | Substituted mass (amu) |
| --- | --- | --- |
| H | 1.008 | 2.014 |
| Cl | 35.450 | 36.966 |

| cm⁻¹ | Symmetry | H's share (%), and shift with ²H (cm⁻¹) | Cl's share (%), and shift with ³⁷Cl (cm⁻¹) |
| --- | --- | --- | --- |
| 31.2 | Ag | 1, -0.16 | 15, -0.10 |
| 31.2 | Ag | 1, -0.16 | 15, -0.10 |
| 52.7 | Au | 1, -0.23 | 10, -0.11 |
| 52.7 | Au | 1, -0.23 | 10, -0.11 |
| 65.2 | Ag | 1, -0.37 | 14, -0.20 |
| 70.5 | Ag | 1, -0.22 | 3, -0.05 |
| 70.5 | Ag | 1, -0.22 | 3, -0.05 |
| 89.1 | Au | 23, -9.33 | 4, -0.09 |
| 102.5 | Au | 0, -0.12 | 12, -0.26 |
| 102.9 | Ag | 0, -0.10 | 11, -0.25 |
| 103.8 | Au | 0, -0.12 | 10, -0.23 |
| 104.1 | Ag | 0, -0.11 | 10, -0.22 |
| 107.7 | Au | 1, -0.63 | 11, -0.26 |
| 113.4 | Ag | 0, -0.13 | 2, -0.05 |
| 113.6 | Ag | 0, -0.13 | 2, -0.05 |
| 114.1 | Au | 0, -0.14 | 1, -0.04 |
| 114.2 | Au | 0, -0.13 | 2, -0.04 |
| 115.5 | Ag | 9, -5.29 | 4, -0.11 |
| 118.4 | Au | 5, -2.91 | 1, -0.04 |
| 129.7 | Ag | 2, -1.45 | 2, -0.05 |
| 136.3 | Ag | 2, -1.54 | 26, -0.78 |
| 137.3 | Au | 2, -1.80 | 30, -0.90 |
| 144.0 | Ag | 1, -0.91 | 7, -0.20 |
| 146.8 | Au | 1, -0.51 | 4, -0.13 |
| 147.0 | Au | 1, -0.51 | 3, -0.11 |
| 150.0 | Ag | 0, -0.28 | 7, -0.22 |
| 150.2 | Ag | 0, -0.28 | 6, -0.21 |
| 153.7 | Au | 0, -0.32 | 8, -0.29 |
| 153.8 | Au | 0, -0.33 | 7, -0.25 |
| 155.4 | Ag | 0, -0.15 | 10, -0.36 |
| 155.4 | Au | 0, -0.14 | 9, -0.34 |
| 156.2 | Ag | 0, -0.30 | 5, -0.16 |
| 156.3 | Ag | 0, -0.28 | 4, -0.15 |
| 166.9 | Au | 0, -0.05 | 80, -2.75 |
| 166.9 | Au | 0, -0.05 | 80, -2.74 |
| 170.3 | Ag | 0, -0.05 | 81, -2.85 |
| 170.7 | Ag | 0, -0.05 | 81, -2.87 |
| 174.7 | Au | 1, -1.33 | 66, -2.29 |
| 174.9 | Au | 1, -1.25 | 80, -2.91 |
| 175.0 | Ag | 1, -1.13 | 69, -2.35 |
| 175.1 | Ag | 1, -1.25 | 81, -2.97 |
| 197.9 | Au | 0, -0.05 | 84, -3.44 |
| 198.3 | Ag | 0, -0.04 | 84, -3.44 |
| 201.5 | Ag | 0, -0.04 | 86, -3.57 |
| 201.6 | Au | 0, -0.05 | 86, -3.58 |
| 233.2 | Au | 0, -0.13 | 92, -4.41 |
| 233.2 | Ag | 0, -0.15 | 92, -4.41 |
| 234.2 | Au | 0, -0.10 | 92, -4.44 |
| 234.3 | Ag | 0, -0.16 | 92, -4.44 |
| 258.6 | Au | 1, -0.19 | 78, -4.16 |
| 272.7 | Au | 76, -56.90 | 4, -0.20 |
| 280.0 | Ag | 0, -0.22 | 82, -4.74 |
| 353.1 | Ag | 91, -91.11 | 1, -0.10 |
| 397.6 | Au | 95, -108.41 | 1, -0.10 |
| 478.6 | Ag | 97, -134.37 | 2, -0.20 |
| 526.5 | Au | 97, -148.64 | 2, -0.22 |
| 539.2 | Ag | 98, -153.44 | 1, -0.09 |
| 576.0 | Au | 99, -166.11 | 1, -0.13 |
| 588.4 | Ag | 99, -169.85 | 1, -0.11 |
| 601.2 | Au | 99, -174.59 | 0, -0.01 |
| 626.6 | Au | 99, -180.68 | 0, 0.00 |
| 626.7 | Au | 99, -180.70 | 0, 0.00 |
| 647.1 | Ag | 99, -187.27 | 0, -0.01 |
| 685.0 | Ag | 100, -199.15 | 0, -0.01 |
| 698.5 | Ag | 99, -202.33 | 0, -0.01 |
| 698.7 | Ag | 99, -202.40 | 0, -0.01 |
| 701.5 | Au | 99, -203.24 | 0, -0.01 |
| 701.7 | Au | 99, -203.30 | 0, -0.01 |
| 707.4 | Ag | 100, -206.32 | 0, 0.00 |
| 707.5 | Ag | 100, -206.33 | 0, 0.00 |
| 709.3 | Au | 100, -206.58 | 0, -0.01 |
| 740.6 | Au | 99, -214.92 | 0, 0.00 |
| 751.1 | Ag | 99, -217.99 | 0, 0.00 |
| 773.7 | Ag | 100, -226.08 | 0, 0.00 |
| 793.1 | Au | 100, -231.46 | 0, -0.01 |
| 802.2 | Au | 100, -234.27 | 0, 0.00 |
| 802.5 | Au | 100, -234.34 | 0, 0.00 |
| 805.0 | Ag | 100, -235.14 | 0, 0.00 |
| 805.3 | Ag | 100, -235.21 | 0, 0.00 |
| 862.1 | Ag | 100, -251.70 | 0, -0.02 |
| 868.9 | Au | 100, -253.61 | 0, -0.02 |
| 882.5 | Au | 100, -257.55 | 0, -0.01 |
| 882.7 | Au | 100, -257.61 | 0, -0.01 |
| 884.1 | Ag | 100, -258.10 | 0, 0.00 |
| 884.3 | Ag | 100, -258.15 | 0, 0.00 |
| 922.8 | Ag | 100, -269.26 | 0, 0.00 |
| 922.9 | Ag | 100, -269.30 | 0, 0.00 |
| 926.6 | Au | 100, -270.55 | 0, 0.00 |
| 926.6 | Au | 100, -270.55 | 0, 0.00 |
| 933.3 | Au | 100, -272.09 | 0, 0.00 |
| 933.4 | Au | 100, -272.12 | 0, 0.00 |
| 978.1 | Au | 100, -285.67 | 0, 0.00 |
| 984.2 | Ag | 100, -287.49 | 0, 0.00 |
| 984.2 | Ag | 100, -287.49 | 0, 0.00 |
| 1020.3 | Ag | 100, -298.26 | 0, 0.00 |
| 1025.9 | Ag | 100, -299.87 | 0, 0.00 |
| 1026.4 | Au | 100, -300.01 | 0, 0.00 |
| 1028.5 | Au | 100, -300.66 | 0, 0.00 |
| 1049.0 | Ag | 100, -306.83 | 0, 0.00 |
| 1085.3 | Au | 100, -316.79 | 0, -0.01 |
| 1085.5 | Au | 100, -316.84 | 0, -0.01 |
| 1112.2 | Ag | 100, -324.45 | 0, -0.01 |
| 1112.5 | Ag | 100, -324.52 | 0, -0.01 |
| 1144.0 | Au | 99, -330.59 | 0, -0.03 |
| 1153.9 | Ag | 100, -337.27 | 0, 0.00 |
| 1174.7 | Ag | 100, -343.12 | 0, -0.01 |
| 1175.2 | Au | 100, -343.25 | 0, -0.01 |
| 1175.2 | Ag | 100, -343.27 | 0, -0.01 |
| 1175.8 | Au | 100, -343.41 | 0, -0.01 |
| 1221.5 | Au | 100, -357.10 | 0, -0.01 |
| 1244.6 | Au | 100, -363.76 | 0, 0.00 |
| 1244.7 | Au | 100, -363.79 | 0, 0.00 |
| 1249.0 | Ag | 100, -365.05 | 0, 0.00 |
| 1249.1 | Ag | 100, -365.07 | 0, 0.00 |
| 1274.9 | Ag | 100, -371.02 | 0, -0.01 |
| 1298.9 | Ag | 100, -378.99 | 0, 0.00 |
| 1299.1 | Ag | 100, -379.30 | 0, 0.00 |
| 1299.2 | Au | 100, -379.32 | 0, 0.00 |
| 1299.2 | Ag | 100, -379.32 | 0, 0.00 |
| 1299.3 | Au | 100, -379.34 | 0, 0.00 |
| 1307.5 | Au | 100, -381.71 | 0, 0.00 |
| 1308.7 | Au | 100, -382.12 | 0, 0.00 |
| 1308.8 | Au | 100, -382.14 | 0, 0.00 |
| 1313.0 | Ag | 100, -383.39 | 0, 0.00 |
| 1313.0 | Ag | 100, -383.39 | 0, 0.00 |
| 1321.2 | Ag | 100, -385.49 | 0, 0.00 |
| 1321.2 | Ag | 100, -385.51 | 0, 0.00 |
| 1322.8 | Au | 100, -386.03 | 0, 0.00 |
| 1322.8 | Au | 100, -386.05 | 0, 0.00 |
| 1328.7 | Au | 100, -387.94 | 0, -0.01 |
| 1328.8 | Au | 100, -387.97 | 0, -0.01 |
| 1329.0 | Ag | 100, -388.04 | 0, -0.01 |
| 1329.0 | Ag | 100, -388.06 | 0, -0.01 |
| 1376.0 | Ag | 100, -402.53 | 0, 0.00 |
| 1376.1 | Ag | 100, -402.54 | 0, 0.00 |
| 1379.7 | Au | 100, -403.61 | 0, 0.00 |
| 1379.8 | Au | 100, -403.62 | 0, 0.00 |
| 1402.1 | Au | 100, -409.54 | 0, -0.01 |
| 1402.2 | Ag | 100, -409.57 | 0, -0.01 |
| 1402.5 | Ag | 100, -409.64 | 0, -0.01 |
| 1402.5 | Au | 100, -409.66 | 0, -0.01 |

For a small change of mass, or a mode that the element dominates, and unless the mode mixes with a near one of its own symmetry, a shift is close to ω[√(1 − s(1 − m/m′)) − 1], where m and m′ are the two masses and s is the element's share of the kinetic energy. That is exact for a diatomic molecule, and for any mode to first order in the change of mass. For the mode at 1403 cm⁻¹ (Au) with ²H that is 1402.5 × [√(1 − 0.999 × 0.4995) − 1] = -409.67 cm⁻¹, against -409.66 from the whole matrix. The shifts are harmonic, and leave out the change of volume and the disorder of a mixture of isotopes.

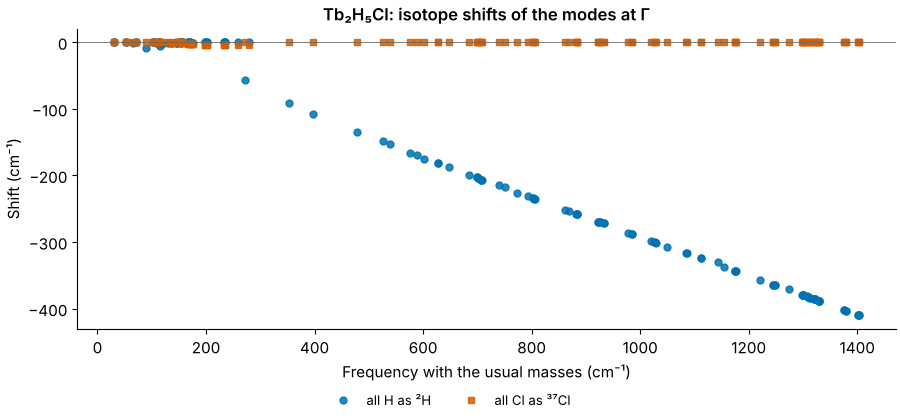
How far each real mode at Γ of polymorph S1 of Tb2H5Cl moves when all atoms of one element are given another isotope's mass.
